# The vibrations of Np4P3Cl7

The nominal charges in Np4P3Cl7 are Np +4, P -3 and Cl -1. These are the harmonic vibrations of its low states, in the open learned potential PET-OMat (pet-omat-s v1.0.0), an open potential that learned PBE.

## S1, at 0.0 meV/atom

Harmonic phonons, in a supercell of 84 atoms: the mean frequency is 4.58 THz and the highest 9.61 THz.
At the few wave vectors tested for instability, no mode lies below 0.3i THz.
The zero-point energy is 28.4 meV/atom. The vibrational free energy is -34.4 meV/atom at 300 K and -364.6 at 900 K, with entropies of 4.50 and 7.72 k per atom.

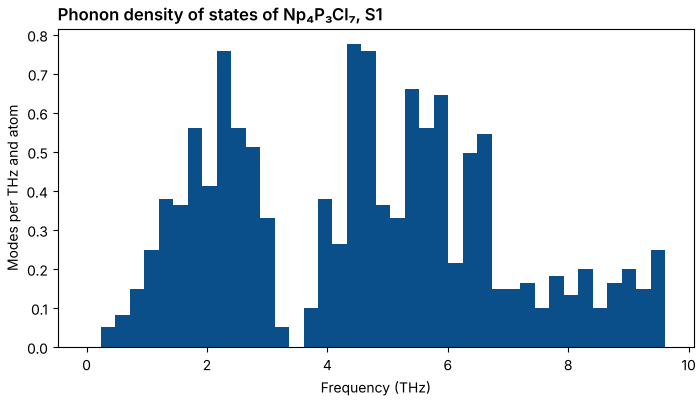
The harmonic phonon density of states of S1, from a supercell of 84 atoms in the learned potential. The mean frequency is 4.58 THz and the highest 9.61 THz.
